# Thermoelectric transport: KSe5Br3N4O3, polymorph S44

The bands are VASP's, in r²SCAN, with a Hubbard U where the polymorph has one.

The nominal charges in KSe5Br3N4O3 are K +1, Se +4, Br -1, N -3 and O -2.

## Thermoelectric transport in KSe5Br3N4O3 (S44)

The values are those of state S44, which stands for the polymorph. The bands, and any rates of scattering, are those of the calculation of the carriers.

### From the bands alone

The Seebeck coefficient S is the mean entropy that a carrier takes with it, over its charge. It depends on how the time between collisions changes with energy, and not on its size, so with few carriers, all of one kind, the bands nearly settle it. Rigid bands are filled to each doping. Two simple models show how much it hangs on the scattering: one time for all carriers, and a rate in proportion to the density of states, as sound waves give. σ/τ is the conductivity for each second of that one time. A mean S is tr(σS)/tr σ, in which each direction counts by its conductivity, so off-diagonal terms can put it outside the three entries shown. The second model's rate can turn the sign of S, which is that model's doing and no prediction. Where heat excites about as many carriers as the doping gives, electrons and holes cancel in S, which then hangs on the gap and on the ratio of their times.

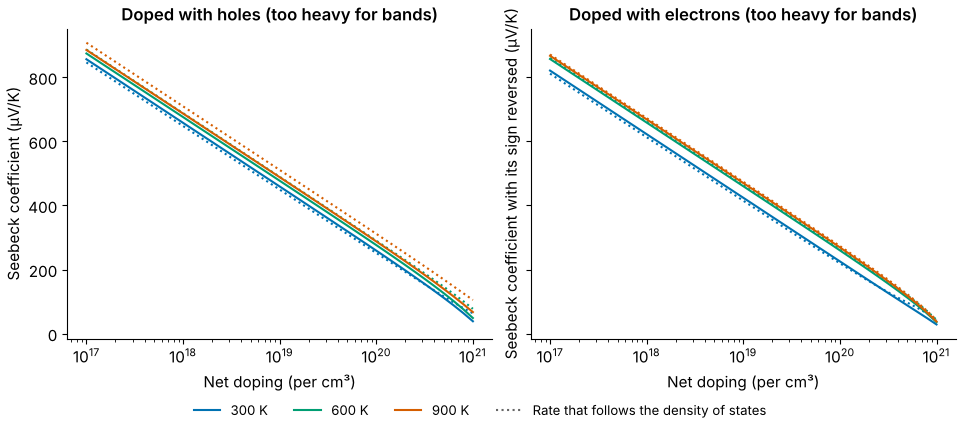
The Seebeck coefficient of KSe5Br3N4O3 (S44) from its bands alone, for grains side by side. Solid lines give every carrier the same time between collisions, and dotted ones a rate of scattering in proportion to the density of states. Where the carriers are too heavy for bands, the values are only formal.

With holes, which are too heavy for band transport, so that these are formal values, BoltzTraP2's sums give the following, with S in μV/K:

| T (K) | Net doping per cm³ | Fermi level into the band (eV) | S xx | S yy | S zz | Mean S | Mean S in the second model | σ/τ (S/(m s)) |
| --- | --- | --- | --- | --- | --- | --- | --- | --- |
| 300 | 10¹⁷ | −0.212 | +850 | +863 | +790 | +856 | +846 | 6.13×10¹⁴ |
| 300 | 3×10¹⁷ | −0.183 | +755 | +768 | +696 | +762 | +752 | 1.84×10¹⁵ |
| 300 | 10¹⁸ | −0.152 | +652 | +664 | +592 | +658 | +648 | 6.13×10¹⁵ |
| 300 | 3×10¹⁸ | −0.124 | +557 | +569 | +497 | +563 | +553 | 1.84×10¹⁶ |
| 300 | 10¹⁹ | −0.093 | +453 | +466 | +394 | +459 | +450 | 6.11×10¹⁶ |
| 300 | 3×10¹⁹ | −0.064 | +358 | +371 | +299 | +364 | +355 | 1.82×10¹⁷ |
| 300 | 10²⁰ | −0.030 | +252 | +265 | +195 | +259 | +252 | 5.96×10¹⁷ |
| 300 | 3×10²⁰ | +0.004 | +153 | +167 | +102 | +160 | +158 | 1.67×10¹⁸ |
| 300 | 10²¹ | +0.058 | +25 | +50 | +1 | +39 | +63 | 3.98×10¹⁸ |
| 600 | 10¹⁷ | −0.463 | +867 | +883 | +843 | +874 | +887 | 3.91×10¹⁴ |
| 600 | 3×10¹⁷ | −0.407 | +772 | +788 | +748 | +780 | +792 | 1.17×10¹⁵ |
| 600 | 10¹⁸ | −0.344 | +668 | +684 | +644 | +676 | +688 | 3.91×10¹⁵ |
| 600 | 3×10¹⁸ | −0.287 | +573 | +589 | +550 | +581 | +593 | 1.17×10¹⁶ |
| 600 | 10¹⁹ | −0.225 | +470 | +486 | +446 | +477 | +490 | 3.90×10¹⁶ |
| 600 | 3×10¹⁹ | −0.168 | +374 | +390 | +351 | +382 | +395 | 1.16×10¹⁷ |
| 600 | 10²⁰ | −0.103 | +268 | +285 | +246 | +276 | +290 | 3.78×10¹⁷ |
| 600 | 3×10²⁰ | −0.040 | +167 | +186 | +149 | +176 | +193 | 1.05×10¹⁸ |
| 600 | 10²¹ | +0.049 | +37 | +62 | +39 | +49 | +78 | 2.53×10¹⁸ |
| 900 | 10¹⁷ | −0.723 | +879 | +895 | +875 | +885 | +908 | 2.78×10¹⁴ |
| 900 | 3×10¹⁷ | −0.638 | +785 | +800 | +780 | +791 | +813 | 8.34×10¹⁴ |
| 900 | 10¹⁸ | −0.545 | +681 | +696 | +676 | +687 | +709 | 2.78×10¹⁵ |
| 900 | 3×10¹⁸ | −0.459 | +586 | +602 | +581 | +592 | +615 | 8.34×10¹⁵ |
| 900 | 10¹⁹ | −0.366 | +482 | +498 | +478 | +488 | +511 | 2.77×10¹⁶ |
| 900 | 3×10¹⁹ | −0.280 | +387 | +403 | +383 | +393 | +416 | 8.26×10¹⁶ |
| 900 | 10²⁰ | −0.184 | +282 | +298 | +279 | +288 | +312 | 2.69×10¹⁷ |
| 900 | 3×10²⁰ | −0.091 | +182 | +199 | +183 | +188 | +215 | 7.49×10¹⁷ |
| 900 | 10²¹ | +0.033 | +61 | +81 | +82 | +67 | +105 | 1.84×10¹⁸ |

With four different tenths of the k-points left out of the fit, the mean S at 300 K and 10¹⁹ holes per cm³ is +458.4, +458.7, +459.5 and +459.2.

With electrons, which are too heavy for band transport, so that these are formal values, BoltzTraP2's sums give the following, with S in μV/K:

| T (K) | Net doping per cm³ | Fermi level into the band (eV) | S xx | S yy | S zz | Mean S | Mean S in the second model | σ/τ (S/(m s)) |
| --- | --- | --- | --- | --- | --- | --- | --- | --- |
| 300 | 10¹⁷ | −0.200 | −842 | −794 | −733 | −821 | −811 | 6.26×10¹⁴ |
| 300 | 3×10¹⁷ | −0.172 | −747 | −700 | −638 | −726 | −717 | 1.88×10¹⁵ |
| 300 | 10¹⁸ | −0.141 | −643 | −596 | −535 | −623 | −613 | 6.26×10¹⁵ |
| 300 | 3×10¹⁸ | −0.112 | −548 | −501 | −440 | −528 | −518 | 1.88×10¹⁶ |
| 300 | 10¹⁹ | −0.081 | −445 | −397 | −336 | −424 | −415 | 6.23×10¹⁶ |
| 300 | 3×10¹⁹ | −0.051 | −350 | −302 | −241 | −329 | −321 | 1.85×10¹⁷ |
| 300 | 10²⁰ | −0.017 | −246 | −196 | −135 | −226 | −220 | 5.97×10¹⁷ |
| 300 | 3×10²⁰ | +0.022 | −151 | −95 | −36 | −131 | −133 | 1.62×10¹⁸ |
| 300 | 10²¹ | +0.098 | −38 | +10 | +41 | −29 | −43 | 3.74×10¹⁸ |
| 600 | 10¹⁷ | −0.440 | −871 | −830 | −789 | −857 | −860 | 4.50×10¹⁴ |
| 600 | 3×10¹⁷ | −0.383 | −776 | −735 | −695 | −762 | −766 | 1.35×10¹⁵ |
| 600 | 10¹⁸ | −0.321 | −672 | −631 | −591 | −659 | −662 | 4.50×10¹⁵ |
| 600 | 3×10¹⁸ | −0.264 | −577 | −537 | −496 | −564 | −567 | 1.35×10¹⁶ |
| 600 | 10¹⁹ | −0.201 | −474 | −433 | −392 | −460 | −463 | 4.48×10¹⁶ |
| 600 | 3×10¹⁹ | −0.144 | −378 | −337 | −297 | −365 | −369 | 1.33×10¹⁷ |
| 600 | 10²⁰ | −0.078 | −273 | −232 | −192 | −260 | −264 | 4.33×10¹⁷ |
| 600 | 3×10²⁰ | −0.011 | −173 | −132 | −94 | −161 | −167 | 1.20×10¹⁸ |
| 600 | 10²¹ | +0.096 | −42 | −14 | +2 | −36 | −43 | 2.86×10¹⁸ |
| 900 | 10¹⁷ | −0.690 | −875 | −847 | −841 | −867 | −871 | 3.45×10¹⁴ |
| 900 | 3×10¹⁷ | −0.605 | −781 | −752 | −746 | −772 | −776 | 1.03×10¹⁵ |
| 900 | 10¹⁸ | −0.511 | −677 | −649 | −643 | −669 | −673 | 3.45×10¹⁵ |
| 900 | 3×10¹⁸ | −0.426 | −582 | −554 | −548 | −574 | −578 | 1.03×10¹⁶ |
| 900 | 10¹⁹ | −0.332 | −478 | −450 | −444 | −470 | −474 | 3.43×10¹⁶ |
| 900 | 3×10¹⁹ | −0.246 | −383 | −355 | −350 | −375 | −379 | 1.02×10¹⁷ |
| 900 | 10²⁰ | −0.149 | −277 | −249 | −248 | −269 | −273 | 3.32×10¹⁷ |
| 900 | 3×10²⁰ | −0.052 | −176 | −149 | −160 | −169 | −173 | 9.23×10¹⁷ |
| 900 | 10²¹ | +0.088 | −42 | −25 | −123 | −38 | −42 | 2.17×10¹⁸ |

With four different tenths of the k-points left out of the fit, the mean S at 300 K and 10¹⁹ electrons per cm³ is −424.1, −424.1, −424.7 and −424.2.

### Limits

The error bar on a Seebeck coefficient from the bands alone is its largest change when a tenth of the k-points is left out of the fit. That covers the sampling alone, and not the functional or the model. The calculation of S44's vibrations gave no static permittivity, so its carriers' coupling to them isn't given. Spin–orbit coupling is left out of S44, though heavy elements make up much of a band edge in the run that relaxed the cell, so that side's mass is uncertain. No power factor is given for holes. The holes' conductivity mass is over 3 electron masses, so they would go only about an atomic spacing between collisions, and band transport doesn't describe them. No power factor is given for electrons. The electrons' conductivity mass is over 3 electron masses, so they would go only about an atomic spacing between collisions, and band transport doesn't describe them. The holes are so heavy that they may hop, and the Seebeck coefficient of a band then doesn't apply. The electrons are so heavy that they may hop, and the Seebeck coefficient of a band then doesn't apply. The bands are taken as rigid, and as they are at 0 K. Whether the crystal can be doped so far, or survives these temperatures, isn't decided here.
